# The orderings of KRb3Ca6Au2F18 on framework F2

The nominal charges in KRb3Ca6Au2F18 are K +1, Rb +1, Ca +2, Au +1 and F -1. This lists ways in which its elements can be arranged on one framework, each relaxed, atoms and cell together. These energies come from a learned interatomic potential, not from DFT, and are for static structures at zero pressure.

Framework F2 was taken from state S37. In its cell of 60 atoms, K, Rb and Au share sites, which gives 13860 arrangements. With the shared sites taken as alike it has space group P1, and 2 symmetry operations map the cell on itself. 665 distinct ones were relaxed. A lattice cluster expansion proposed most of them, by importance sampling, but every energy is the potential's own. In 287 the atoms left the framework as they relaxed.

The mean cell, in Å and degrees: a 7.203, b 11.296, c 12.157, α 87.7, β 89.8, γ 90.6
Its other atoms, in fractional coordinates:
Ca 0.393 0.600 0.766
Ca 0.142 0.453 0.027
Ca 0.140 0.454 0.503
Ca 0.392 0.285 0.263
Ca 0.143 0.954 0.268
Ca 0.394 0.618 0.270
Ca 0.895 0.592 0.770
Ca 0.644 0.450 0.024
Ca 0.642 0.454 0.504
Ca 0.891 0.281 0.263
Ca 0.644 0.947 0.269
Ca 0.894 0.615 0.270
F 0.133 0.935 0.455
F 0.137 0.957 0.084
F 0.143 0.630 0.392
F 0.144 0.274 0.147
F 0.389 0.343 0.966
F 0.145 0.644 0.158
F 0.396 0.074 0.265
F 0.121 0.277 0.603
F 0.384 0.608 0.952
F 0.143 0.670 0.659
F 0.391 0.447 0.385
F 0.146 0.489 0.826
F 0.389 0.490 0.606
F 0.084 0.104 0.816
F 0.402 0.797 0.783
F 0.398 0.461 0.160
F 0.389 0.824 0.275
F 0.142 0.261 0.371
F 0.645 0.928 0.453
F 0.635 0.952 0.084
F 0.644 0.629 0.393
F 0.640 0.271 0.146
F 0.887 0.328 0.963
F 0.647 0.653 0.162
F 0.890 0.074 0.265
F 0.637 0.283 0.608
F 0.885 0.582 0.960
F 0.648 0.674 0.654
F 0.892 0.446 0.386
F 0.636 0.489 0.824
F 0.891 0.493 0.606
F 0.572 0.098 0.810
F 0.894 0.785 0.807
F 0.891 0.456 0.162
F 0.897 0.823 0.273
F 0.640 0.265 0.373
The shared sites:
1 0.403 0.122 0.011
2 0.204 0.934 0.785
3 0.126 0.103 0.539
4 0.382 0.289 0.763
5 0.424 0.789 0.022
6 0.389 0.775 0.523
7 0.895 0.116 0.014
8 0.705 0.934 0.771
9 0.603 0.106 0.530
10 0.884 0.275 0.759
11 0.919 0.787 0.028
12 0.895 0.771 0.523

Each line gives the elements on the shared sites in that order, the space group before relaxing if it isn't P1, the number of arrangements that symmetry makes the same as this one, the relaxed volume in Å³/atom, and the energy in meV per atom above the lowest state of KRb3Ca6Au2F18 that the search found. These are the 100 lowest of the 665, in no order.

Rb Au Au Rb K K Rb Au Au Rb Rb Rb, ×2, 16.28, +6.2
Au Au Rb Rb K Rb Rb Au Rb K Au Rb, ×2, 16.26, +17.5, left the framework
K Au Au Rb Rb Rb K Au Rb Rb Au Rb, ×2, 16.41, +19.4
K Au Au Rb Au Rb Rb K Au Rb Rb Rb, ×2, 16.32, +18.0
K Au Rb Rb Rb Au Au Au K Rb Rb Rb, ×2, 16.20, +17.4, left the framework
Rb Au Au Rb Rb K K Au Au Rb Rb Rb, ×2, 16.27, +6.0
Rb Au Rb Rb Rb K Rb Au Au K Au Rb, ×2, 16.39, +16.9
Rb Au K Rb Au Rb K Au Rb Rb Au Rb, ×2, 16.13, +12.3, left the framework
Au Au Rb Rb Rb Rb Au Au Rb K Rb K, ×2, 16.28, +16.7, left the framework
Au Au Rb Rb K Rb Au Au K Rb Rb Rb, ×2, 16.29, +16.5, left the framework
Rb Au Rb Rb Rb Rb K Au Au Rb Au K, ×2, 16.40, +17.6
Au Au Rb Rb K Au Rb Au Rb K Rb Rb, ×2, 16.11, +16.9, left the framework
Rb Au Rb K Au Rb Rb Au Au K Rb Rb, ×2, 16.37, +18.5
Rb Au Rb K Rb K Rb Au Au Rb Au Rb, ×2, 16.39, +16.9
Rb Au Au Rb Rb Rb Rb Au Au K Rb K, ×2, 16.24, +5.0
Rb Au Rb K Au Rb Rb Au Rb K Au Rb, ×1, 16.07, +11.2, left the framework
K Au Rb K Rb Rb Rb Au Au Rb Au Rb, ×2, 16.41, +16.8
Rb Au Rb Rb Au K Rb Au K Rb Au Rb, ×2, 16.11, +12.9, left the framework
Rb Au Au Rb K Rb Rb Au Rb K Rb Au, ×2, 16.40, +17.0
K Au Rb Rb Rb Rb Rb Au Au K Au Rb, ×2, 16.43, +16.8
Rb Au Au Rb Rb Rb K Au Rb Rb K Au, ×2, 16.43, +17.4
K Au Au Rb Rb Rb K Au Au Rb Rb Rb, ×1, 16.30, +4.5
K Au Rb K Rb Au Rb Au Au Rb Rb Rb, ×2, 16.41, +17.5
K Au Rb Rb Au Rb Rb Au K Au Rb Rb, ×2, 16.23, +19.6, left the framework
Rb Au Au Rb Rb Rb Rb Au K Rb K Au, ×2, 16.45, +16.7
K Au Rb Rb Rb Rb Rb Au Au Rb Au K, ×2, 16.42, +17.3
Rb Au K Rb Au K Rb Au Au Rb Rb Rb, ×2, 16.44, +19.1
Rb Au Au Rb Rb K Rb Au Rb K Rb Au, ×2, 16.39, +19.1
Rb Au Au Rb Au Rb K Au Rb Rb Rb K, ×2, 16.41, +17.6
K Au Rb Rb Rb Au Rb Au Rb Au Rb K, ×2, 16.23, +19.0, left the framework
Rb Au Au Rb Rb K Rb Au K Rb Au Rb, ×2, 16.44, +19.2
Rb Au Au K Rb K Rb Au Rb Rb Rb Au, ×2, 16.40, +18.9
Rb Au Rb Au Rb K Rb Au Rb Rb Au K, ×2, 16.13, +18.0, left the framework
Rb Au Au Rb Rb Rb Rb Au K K Rb Au, ×2, 16.43, +17.0
Rb Au Au K Au Rb Rb Au K Rb Rb Rb, ×2, 16.44, +16.8
Rb Au Rb Rb K Au Rb Au Au Rb K Rb, ×2, 16.43, +16.6
Au Au Rb Rb Rb Au Rb Au K K Rb Rb, ×2, 16.16, +19.0, left the framework
K Au Au Rb Au Rb Rb Au Rb K Rb Rb, ×2, 16.40, +17.4
Rb Au Rb K Au Rb Rb Au Au Rb Rb K, ×2, 16.38, +19.4
Rb Au K Au Rb Rb Rb Au Rb K Au Rb, ×2, 16.19, +18.3, left the framework
Rb Au Au Rb Rb Rb Rb Au Au K K Rb, ×2, 16.27, +4.2
Au Au Rb Rb Au Rb Rb Au Rb K K Rb, ×2, 16.23, +16.6, left the framework
Au Au Rb Rb Rb Rb K Au Rb Rb Au K, ×2, 16.25, +18.1, left the framework
Rb Au Rb Rb K Au Rb Au Rb Au K Rb, ×2, 16.10, +15.7, left the framework
Au Au Rb Rb Rb Rb Rb Au K K Au Rb, ×2, 16.25, +17.0, left the framework
Rb Au Rb Rb Au Rb Rb Au Au K Rb K, ×2, 16.39, +19.6
K Au Au Rb Rb Rb Rb Au Rb K Rb Au, ×2, 16.44, +17.8
Rb Au Rb Rb Rb K Rb Au Au Rb Au K, ×2, 16.39, +17.2
Rb Au Au K Rb Rb Rb Au Au K Rb Rb, ×1, 16.22, +3.3
Rb Au Au K K Rb Rb Au Rb Rb Au Rb, ×2, 16.42, +19.2
Rb Au K Rb K Rb Rb Au Au Rb Au Rb, ×2, 16.48, +17.6
Rb Au Au Rb K K Rb Au Rb Rb Rb Au, ×2, 16.38, +19.0
Au Au K Rb Rb Rb Au Au Rb K Rb Rb, ×2, 16.29, +16.9, left the framework
Rb Au Au Rb Rb K K Au Rb Rb Rb Au, ×2, 16.42, +19.7
K Au Rb Rb Au Rb Rb Au Au K Rb Rb, ×2, 16.39, +19.6
Rb Au Au Rb Au Rb Rb Au Rb Rb K K, ×2, 16.42, +17.6
Rb Au Au Rb K Rb Rb Au Rb K Au Rb, ×2, 16.41, +19.0
K Au Au Rb Au Rb K Au Rb Rb Rb Rb, ×2, 16.42, +17.4
Rb Au Au Rb K Rb Rb Au Au K Rb Rb, ×2, 16.28, +4.2
Rb Au Rb Rb Au K Rb Au Au K Rb Rb, ×2, 16.38, +19.4
Rb Au Rb Rb Rb Au Rb Au Au K K Rb, ×2, 16.38, +16.6
K Au Rb Rb Au Rb Rb Au Rb K Au Rb, ×2, 16.08, +11.9, left the framework
Rb Au Rb Rb K Rb K Au Au Rb Au Rb, ×2, 16.45, +18.1
Rb Au Rb K Rb Au Rb Au Rb Au K Rb, ×2, 16.06, +16.0, left the framework
Au Au Rb Rb K Rb Au Au Rb K Rb Rb, ×2, 16.26, +15.4, left the framework
Rb Au Au Rb Rb Rb K Au Au Rb K Rb, ×2, 16.30, +4.9
K Au Rb K Au Rb Rb Au Rb Rb Au Rb, ×2, 16.09, +11.5, left the framework
Rb Au Au Rb Rb K Rb Au Au Rb Rb K, ×1, 16.24, +6.9
Rb Au Rb K Rb Rb Rb Au Au K Au Rb, ×2, 16.40, +16.0
Rb Au Rb K Au K Rb Au Au Rb Rb Rb, ×2, 16.36, +19.3
Rb Au Au Rb K Rb Rb Au Au Rb K Rb, ×1, 16.33, +5.0
Au Au Rb Rb Rb K Au Au Rb K Rb Rb, ×2, 16.18, +13.0, left the framework
Rb Au Rb Rb Rb K K Au Au Rb Au Rb, ×2, 16.39, +17.9
K Au Au Rb Rb Rb Rb Au Rb K Au Rb, ×2, 16.41, +19.2
Rb Au Au Rb Rb K Rb Au Au K Rb Rb, ×2, 16.24, +5.3
Rb Au Rb Rb Au Rb K Au Rb Au K Rb, ×2, 16.16, +18.0, left the framework
Rb Au Rb Rb Rb Au Rb Au Rb Au K K, ×2, 16.09, +19.1, left the framework
K Au Au Rb Au Rb Rb Au K Rb Rb Rb, ×2, 16.45, +17.9
Rb Au Au Rb Rb K Rb Au Au Rb K Rb, ×2, 16.27, +6.1
Rb Au Au Rb Rb Rb K Au Au Rb Rb K, ×2, 16.27, +6.0
Rb Au Rb Rb Rb Rb Rb Au Au K Au K, ×2, 16.41, +16.6
K Au Au K Rb Rb Rb Au Rb Rb Au Rb, ×2, 16.41, +19.1
Rb Au Rb K K Au Rb Au Rb Rb Rb Au, ×2, 16.28, +19.4, left the framework
K Rb Au Rb Rb K Rb Au Au Rb Au Rb, ×2, 16.29, +17.3
K Au Au K Rb Rb Rb Au Au Rb Rb Rb, ×2, 16.26, +3.9
K Au Au Rb Rb Rb Rb Au Au Rb K Rb, ×2, 16.31, +5.4
Rb Au Au Rb Au K Rb Au K Rb Rb Rb, ×2, 16.44, +17.4
Rb Au Au Rb K Rb Rb Au Rb Rb Au K, ×2, 16.42, +19.7
Rb Au Au Rb Au Rb Rb Au Rb K K Rb, ×2, 16.42, +16.8
K Au Au Rb Rb Rb Rb Au Au K Rb Rb, ×2, 16.27, +4.4
K Au Au Rb Au Rb K Rb Au Rb Rb Rb, ×2, 16.29, +16.2
Rb Au Rb Rb Au Rb Au Au Rb Rb K K, ×2, 16.28, +19.4, left the framework
Rb Au Rb Au K Rb Rb Au K Rb Au Rb, ×2, 16.21, +19.0, left the framework
K Au Rb Rb K Au Rb Au Rb Au Rb Rb, ×2, 16.21, +16.0, left the framework
Rb Au Au K Rb Rb Rb Au Rb K Rb Au, ×2, 16.40, +16.7
Rb Au K K Au Rb Rb Au Au Rb Rb Rb, ×2, 16.43, +18.4
Rb Au Au K Au Rb Rb Au Rb Rb K Rb, ×2, 16.43, +16.8
Rb Au Au Rb Rb Rb Rb Au Rb K K Au, ×2, 16.41, +16.6
Rb Au Au K Rb Rb Rb Au K Rb Au Rb, ×2, 16.43, +18.4
Rb Au Rb K K Au Au Au Rb Rb Rb Rb, ×2, 16.20, +16.8, left the framework

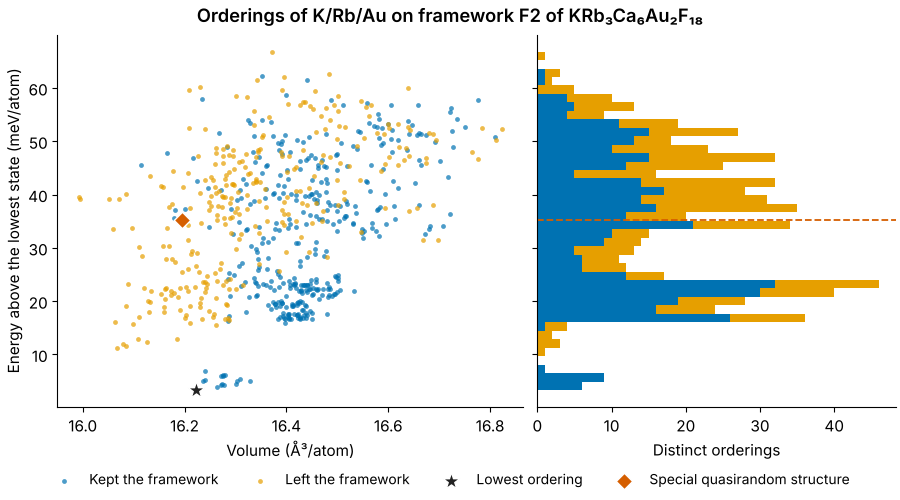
A sample of 665 orderings of K/Rb/Au in the 60-atom cell of framework F2, weighted towards low energies, lies from +3.3 to +66.8 meV/atom once relaxed. The special quasirandom structure lies at +35.3. In 287 the atoms left the framework.
